# Powder patterns and thermal motion: NaFeCuO2, polymorph S1

DFT here is VASP in r²SCAN+rVV10.

The nominal charges in NaFeCuO2 are Na +1, Fe +2, Cu +1 and O -2.

The phonons here are calculated in the learned interatomic potential that was used for the structure search.

A powder pattern is how a laboratory would recognise the phase. The lines' places follow from the cell by Bragg's law, λ = 2d sin θ, and their strengths from the structure factor F = Σ f·exp(−2π² g·U·g)·exp(2πi g·r), summed over the atoms. Here g is the reciprocal vector of length 1/d, r an atom's place, U its tensor of mean square displacements, and f its scattering strength. For X-rays f starts at the atomic number and falls with sin θ/λ, and for neutrons it's a fixed length, which doesn't grow with the atomic number. Both come from standard tables for neutral, natural atoms. The wavelength is set to λ = 1.5406 Å (copper Kα₁) throughout.

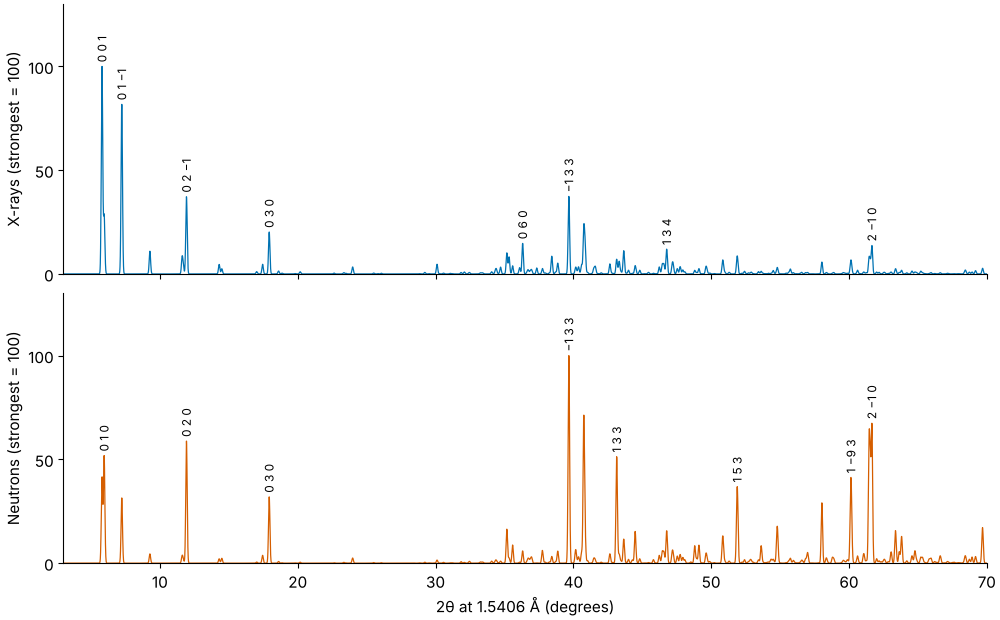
The calculated powder pattern of S1, for X-rays (top) and neutrons (bottom). Lines are given a full width of 0.12°, and some strong peaks are labelled, in the conventional cell of S1, by the reflection that adds the most at their top.

## Polymorph S1

DFT's static cell, in P1, has a = 3.006, b = 15.359 and c = 15.698 Å, with α = 104.0°, β = 90.0° and γ = 95.6°. No thermal expansion could be calculated for it, so that cell is used, and a warm sample's lines would shift.

Its harmonic phonons in the learned potential aren't all real as interpolated, so no thermal factors are applied, and the lines at high angles are too strong.

### The strongest X-ray line, worked through

For 0 0 1, d = 15.2272 Å, so 2θ = 5.80° and sin θ/λ = 0.0328 per Å. Each element's sum is over its atoms in the calculated cell of 60, and holds their phases.

| Element | f (electrons) | Sum, real part | Imaginary part |
| --- | --- | --- | --- |
| O | 7.91 | −0.117 | 0.015 |
| Na | 10.80 | −2.106 | 1.429 |
| Fe | 25.69 | −0.062 | 0.008 |
| Cu | 28.75 | 5.103 | −2.356 |

Adding f times each sum gives |F| = 132.1 electrons. The line's strength is |F|² times the number of equivalent reflections, 2, times the Lorentz and polarisation factor (1 + cos²2θ)/(sin²θ·cos θ) = 778.5. Neutrons have the same form without the factor 1 + cos²2θ.

### Lines

From 2θ = 3.1° to 70°, 170 distinct reflections reach 1% of the strongest for X-rays or for neutrons. These are the 150 strongest. Reflections that overlap are listed apart.

| h k l | d (Å) | 2θ (°) | Equivalents | X-ray F (electrons) | X-ray strength (strongest = 100) | Neutron F (fm) | Neutron strength (strongest = 100) |
| --- | --- | --- | --- | --- | --- | --- | --- |
| 0 0 1 | 15.2272 | 5.80 | 2 | 132.1 | 100.0 | 33.1 | 60.0 |
| 0 1 0 | 14.8284 | 5.96 | 2 | 71.8 | 28.0 | 38.0 | 75.1 |
| 0 1 −1 | 12.2107 | 7.23 | 2 | 149.3 | 82.0 | 36.1 | 45.9 |
| 0 1 1 | 9.5284 | 9.27 | 2 | 70.2 | 11.0 | 17.4 | 6.5 |
| 0 0 2 | 7.6136 | 11.61 | 2 | 74.0 | 7.8 | 18.9 | 4.9 |
| 0 1 −2 | 7.5612 | 11.69 | 2 | 48.0 | 3.2 | 12.7 | 2.2 |
| 0 2 0 | 7.4142 | 11.93 | 2 | 112.9 | 17.1 | 74.8 | 73.0 |
| 0 2 −1 | 7.4132 | 11.93 | 2 | 122.9 | 20.2 | 31.5 | 12.9 |
| 0 1 2 | 6.1891 | 14.30 | 2 | 70.4 | 4.6 | 18.2 | 3.0 |
| 0 2 1 | 6.1071 | 14.49 | 2 | 52.5 | 2.5 | 19.5 | 3.4 |
| 0 3 −1 | 5.0779 | 17.45 | 2 | 78.3 | 3.8 | 28.0 | 4.8 |
| 0 3 0 | 4.9428 | 17.93 | 2 | 186.2 | 20.3 | 89.3 | 46.6 |
| 0 4 0 | 3.7071 | 23.99 | 2 | 98.7 | 3.1 | 32.2 | 3.4 |
| 0 5 0 | 2.9657 | 30.11 | 2 | 154.0 | 4.7 | 31.7 | 2.2 |
| 0 1 −6 | 2.6092 | 34.34 | 2 | 94.0 | 1.3 | 29.6 | 1.5 |
| 1 1 −3 | 2.5821 | 34.71 | 2 | 105.1 | 1.6 | 20.3 | 0.7 |
| 1 −2 3 | 2.5813 | 34.72 | 2 | 108.3 | 1.7 | 21.0 | 0.7 |
| 1 0 3 | 2.5498 | 35.17 | 2 | 189.7 | 5.1 | 86.0 | 11.9 |
| −1 1 3 | 2.5490 | 35.18 | 2 | 190.8 | 5.1 | 86.8 | 12.1 |
| 0 0 6 | 2.5379 | 35.34 | 2 | 219.7 | 6.7 | 39.6 | 2.5 |
| 0 3 −6 | 2.5204 | 35.59 | 2 | 169.2 | 3.9 | 90.0 | 12.8 |
| 1 2 −3 | 2.4870 | 36.09 | 2 | 107.3 | 1.5 | 14.8 | 0.3 |
| 1 −3 3 | 2.4857 | 36.11 | 2 | 108.3 | 1.6 | 15.6 | 0.4 |
| 0 6 0 | 2.4714 | 36.32 | 2 | 333.0 | 14.6 | 74.1 | 8.3 |
| 1 2 2 | 2.4471 | 36.69 | 2 | 85.5 | 0.9 | 30.2 | 1.4 |
| 0 5 −5 | 2.4421 | 36.77 | 2 | 45.5 | 0.3 | 31.5 | 1.5 |
| 1 1 3 | 2.4302 | 36.96 | 2 | 88.3 | 1.0 | 38.1 | 2.1 |
| −1 2 3 | 2.4288 | 36.98 | 2 | 84.7 | 0.9 | 35.8 | 1.9 |
| 0 1 6 | 2.4061 | 37.34 | 2 | 152.5 | 2.9 | 10.0 | 0.1 |
| 0 4 −6 | 2.3814 | 37.75 | 2 | 106.8 | 1.4 | 68.6 | 6.7 |
| 1 3 −3 | 2.3411 | 38.42 | 2 | 197.4 | 4.5 | 42.4 | 2.5 |
| 1 −4 3 | 2.3394 | 38.45 | 2 | 195.2 | 4.4 | 42.3 | 2.4 |
| 1 2 −4 | 2.3157 | 38.86 | 2 | 153.1 | 2.7 | 56.5 | 4.3 |
| 1 −3 4 | 2.3147 | 38.88 | 2 | 153.2 | 2.7 | 56.7 | 4.3 |
| 1 2 3 | 2.2708 | 39.66 | 2 | 424.2 | 19.5 | 241.8 | 75.7 |
| −1 3 3 | 2.2691 | 39.69 | 2 | 427.1 | 19.7 | 243.9 | 76.9 |
| 1 3 2 | 2.2443 | 40.15 | 2 | 123.1 | 1.6 | 61.6 | 4.8 |
| −1 4 2 | 2.2423 | 40.19 | 2 | 124.1 | 1.6 | 62.3 | 4.9 |
| 0 1 −7 | 2.2316 | 40.38 | 2 | 109.9 | 1.3 | 42.6 | 2.3 |
| 1 1 4 | 2.2210 | 40.59 | 2 | 142.1 | 2.1 | 52.8 | 3.5 |
| −1 2 4 | 2.2198 | 40.61 | 2 | 142.6 | 2.1 | 52.9 | 3.5 |
| 0 5 −6 | 2.2122 | 40.76 | 2 | 450.9 | 20.7 | 284.8 | 100.0 |
| 1 3 −4 | 2.2080 | 40.84 | 2 | 263.0 | 7.0 | 87.7 | 9.5 |
| 1 −4 4 | 2.2067 | 40.86 | 2 | 263.3 | 7.0 | 87.7 | 9.4 |
| 0 3 −7 | 2.1978 | 41.03 | 2 | 83.7 | 0.7 | 35.5 | 1.5 |
| 0 0 7 | 2.1753 | 41.48 | 2 | 154.9 | 2.3 | 48.6 | 2.8 |
| 0 7 −1 | 2.1714 | 41.56 | 2 | 95.6 | 0.9 | 39.1 | 1.8 |
| 1 4 −3 | 2.1702 | 41.58 | 2 | 118.7 | 1.4 | 15.8 | 0.3 |
| 1 −5 3 | 2.1683 | 41.62 | 2 | 119.6 | 1.4 | 15.6 | 0.3 |
| 0 7 0 | 2.1183 | 42.65 | 2 | 227.8 | 4.8 | 75.4 | 6.5 |
| 1 3 3 | 2.0960 | 43.12 | 2 | 207.6 | 3.9 | 190.6 | 40.5 |
| −1 4 3 | 2.0942 | 43.16 | 2 | 204.2 | 3.7 | 188.6 | 39.6 |
| 1 2 4 | 2.0874 | 43.31 | 2 | 188.8 | 3.2 | 53.8 | 3.2 |
| −1 3 4 | 2.0861 | 43.34 | 2 | 189.7 | 3.2 | 54.5 | 3.3 |
| 0 1 7 | 2.0808 | 43.45 | 2 | 105.3 | 1.0 | 36.7 | 1.5 |
| 1 4 −4 | 2.0724 | 43.64 | 2 | 260.7 | 5.9 | 90.4 | 8.9 |
| 1 −5 4 | 2.0709 | 43.67 | 2 | 261.2 | 6.0 | 90.5 | 8.9 |
| 1 3 −5 | 2.0567 | 43.99 | 2 | 104.2 | 0.9 | 35.7 | 1.4 |
| 1 −4 5 | 2.0557 | 44.01 | 2 | 103.5 | 0.9 | 35.4 | 1.4 |
| 0 6 −6 | 2.0351 | 44.48 | 2 | 200.5 | 3.4 | 141.0 | 21.0 |
| 1 1 5 | 2.0213 | 44.80 | 2 | 105.7 | 0.9 | 38.8 | 1.6 |
| −1 2 5 | 2.0203 | 44.83 | 2 | 105.6 | 0.9 | 38.7 | 1.6 |
| 0 7 −5 | 1.9792 | 45.81 | 2 | 64.4 | 0.3 | 49.4 | 2.4 |
| 0 2 −8 | 1.9621 | 46.23 | 2 | 206.2 | 3.3 | 73.0 | 5.3 |
| 1 4 −5 | 1.9538 | 46.44 | 2 | 170.8 | 2.2 | 62.5 | 3.8 |
| 1 −5 5 | 1.9526 | 46.47 | 2 | 170.4 | 2.2 | 62.3 | 3.8 |
| 0 1 −8 | 1.9487 | 46.57 | 2 | 243.2 | 4.5 | 86.6 | 7.3 |
| 0 3 −8 | 1.9416 | 46.75 | 2 | 127.7 | 1.2 | 46.0 | 2.1 |
| 1 3 4 | 1.9413 | 46.76 | 2 | 278.9 | 5.8 | 107.5 | 11.2 |
| −1 4 4 | 1.9398 | 46.79 | 2 | 278.6 | 5.8 | 107.2 | 11.1 |
| 1 5 −4 | 1.9257 | 47.16 | 2 | 169.0 | 2.1 | 61.2 | 3.6 |
| 1 −6 4 | 1.9242 | 47.20 | 2 | 168.9 | 2.1 | 61.3 | 3.6 |
| 1 4 3 | 1.9230 | 47.23 | 2 | 154.1 | 1.7 | 49.4 | 2.3 |
| −1 5 3 | 1.9213 | 47.27 | 2 | 148.8 | 1.6 | 46.0 | 2.0 |
| 1 2 5 | 1.9115 | 47.53 | 2 | 129.6 | 1.2 | 49.7 | 2.3 |
| −1 3 5 | 1.9104 | 47.56 | 2 | 130.1 | 1.2 | 49.9 | 2.3 |
| 0 0 8 | 1.9034 | 47.74 | 2 | 205.7 | 3.0 | 74.2 | 5.1 |
| 0 8 −1 | 1.8961 | 47.94 | 2 | 157.6 | 1.8 | 62.9 | 3.7 |
| 0 4 6 | 1.8908 | 48.08 | 2 | 90.2 | 0.6 | 41.9 | 1.6 |
| 0 7 −6 | 1.8645 | 48.80 | 2 | 159.1 | 1.7 | 116.0 | 12.1 |
| 1 5 2 | 1.8604 | 48.92 | 2 | 73.6 | 0.4 | 43.1 | 1.7 |
| −1 6 2 | 1.8587 | 48.97 | 2 | 74.6 | 0.4 | 43.8 | 1.7 |
| 0 8 0 | 1.8536 | 49.11 | 2 | 195.3 | 2.6 | 118.7 | 12.6 |
| 1 5 −5 | 1.8361 | 49.61 | 2 | 168.5 | 1.9 | 63.5 | 3.5 |
| 1 −6 5 | 1.8348 | 49.65 | 2 | 168.3 | 1.8 | 63.5 | 3.5 |
| 0 1 8 | 1.8325 | 49.71 | 2 | 115.7 | 0.9 | 43.4 | 1.6 |
| 1 4 4 | 1.7952 | 50.82 | 2 | 243.4 | 3.7 | 111.1 | 10.4 |
| −1 5 4 | 1.7938 | 50.86 | 2 | 243.1 | 3.7 | 111.1 | 10.4 |
| 1 5 3 | 1.7614 | 51.87 | 2 | 287.6 | 4.9 | 192.3 | 30.1 |
| −1 6 3 | 1.7598 | 51.92 | 2 | 287.9 | 4.9 | 192.7 | 30.2 |
| 0 2 −9 | 1.7441 | 52.42 | 2 | 130.9 | 1.0 | 48.4 | 1.9 |
| 0 5 6 | 1.7314 | 52.83 | 2 | 63.3 | 0.2 | 50.1 | 2.0 |
| 0 1 −9 | 1.7290 | 52.91 | 2 | 120.2 | 0.8 | 44.6 | 1.6 |
| 0 8 −6 | 1.7076 | 53.63 | 2 | 133.8 | 1.0 | 123.3 | 11.7 |
| 1 7 −2 | 1.6876 | 54.31 | 2 | 51.5 | 0.1 | 45.2 | 1.5 |
| 1 −8 2 | 1.6861 | 54.37 | 2 | 51.5 | 0.1 | 45.4 | 1.6 |
| 0 9 −1 | 1.6824 | 54.50 | 2 | 176.2 | 1.6 | 59.0 | 2.6 |
| 1 7 −3 | 1.6748 | 54.77 | 2 | 183.9 | 1.8 | 139.8 | 14.6 |
| 1 −8 3 | 1.6733 | 54.82 | 2 | 188.3 | 1.8 | 142.6 | 15.1 |
| 0 9 0 | 1.6476 | 55.75 | 2 | 211.0 | 2.2 | 65.8 | 3.1 |
| 0 7 −8 | 1.6260 | 56.56 | 2 | 123.8 | 0.7 | 48.9 | 1.7 |
| 0 8 −7 | 1.6184 | 56.84 | 2 | 113.4 | 0.6 | 62.7 | 2.8 |
| 1 6 3 | 1.6152 | 56.97 | 2 | 92.9 | 0.4 | 78.9 | 4.4 |
| −1 7 3 | 1.6138 | 57.02 | 2 | 91.3 | 0.4 | 77.6 | 4.2 |
| 0 6 6 | 1.5881 | 58.03 | 2 | 349.6 | 5.6 | 247.0 | 41.6 |
| 0 5 7 | 1.5803 | 58.34 | 2 | 110.2 | 0.5 | 67.1 | 3.0 |
| 0 7 5 | 1.5693 | 58.79 | 2 | 80.3 | 0.3 | 74.0 | 3.7 |
| 0 9 −6 | 1.5668 | 58.89 | 2 | 120.7 | 0.6 | 65.6 | 2.9 |
| 1 8 −2 | 1.5439 | 59.86 | 2 | 69.5 | 0.2 | 47.1 | 1.4 |
| 1 −9 2 | 1.5425 | 59.92 | 2 | 68.9 | 0.2 | 46.6 | 1.4 |
| 1 8 −3 | 1.5379 | 60.11 | 2 | 305.5 | 3.9 | 234.5 | 35.5 |
| 1 −9 3 | 1.5366 | 60.17 | 2 | 302.8 | 3.9 | 232.9 | 35.0 |
| 0 8 −8 | 1.5263 | 60.62 | 2 | 196.2 | 1.6 | 81.9 | 4.3 |
| 1 8 −4 | 1.5168 | 61.04 | 2 | 114.9 | 0.5 | 78.2 | 3.9 |
| 1 −9 4 | 1.5155 | 61.10 | 2 | 115.3 | 0.5 | 78.9 | 3.9 |
| 0 10 −1 | 1.5118 | 61.27 | 2 | 114.6 | 0.5 | 47.3 | 1.4 |
| 1 2 −9 | 1.5077 | 61.45 | 2 | 301.4 | 3.7 | 251.6 | 39.5 |
| 1 −3 9 | 1.5075 | 61.46 | 2 | 298.6 | 3.6 | 249.4 | 38.8 |
| 1 −2 9 | 1.5056 | 61.54 | 2 | 253.5 | 2.6 | 220.4 | 30.3 |
| 1 1 −9 | 1.5055 | 61.55 | 2 | 250.5 | 2.5 | 217.9 | 29.6 |
| 2 −1 0 | 1.5029 | 61.67 | 2 | 578.8 | 13.4 | 388.8 | 93.9 |
| 2 1 0 | 1.4733 | 63.05 | 2 | 65.8 | 0.2 | 74.5 | 3.3 |
| 2 −3 0 | 1.4727 | 63.08 | 2 | 61.8 | 0.1 | 75.1 | 3.4 |
| 1 4 −9 | 1.4669 | 63.35 | 2 | 153.8 | 0.9 | 126.0 | 9.5 |
| 1 −5 9 | 1.4665 | 63.37 | 2 | 154.2 | 0.9 | 126.2 | 9.5 |
| 0 6 7 | 1.4657 | 63.41 | 2 | 163.8 | 1.0 | 99.5 | 5.9 |
| 0 7 6 | 1.4609 | 63.64 | 2 | 122.0 | 0.6 | 112.2 | 7.5 |
| 1 0 9 | 1.4575 | 63.81 | 2 | 155.7 | 0.9 | 126.7 | 9.5 |
| −1 1 9 | 1.4572 | 63.82 | 2 | 155.3 | 0.9 | 126.4 | 9.4 |
| 0 5 8 | 1.4496 | 64.20 | 2 | 120.5 | 0.5 | 52.0 | 1.6 |
| 0 10 −6 | 1.4421 | 64.57 | 2 | 157.3 | 0.9 | 70.5 | 2.9 |
| 2 2 0 | 1.4383 | 64.76 | 2 | 117.1 | 0.5 | 89.7 | 4.7 |
| 2 −4 0 | 1.4375 | 64.80 | 2 | 117.2 | 0.5 | 88.9 | 4.6 |
| 0 8 −9 | 1.4354 | 64.91 | 2 | 117.1 | 0.5 | 49.4 | 1.4 |
| 0 9 −8 | 1.4296 | 65.21 | 2 | 192.4 | 1.3 | 83.5 | 4.0 |
| 1 5 −9 | 1.4274 | 65.32 | 2 | 91.5 | 0.3 | 59.5 | 2.0 |
| 1 −6 9 | 1.4269 | 65.35 | 2 | 91.0 | 0.3 | 58.8 | 2.0 |
| 1 9 −2 | 1.4184 | 65.78 | 2 | 51.6 | 0.1 | 53.3 | 1.6 |
| 1 −10 2 | 1.4172 | 65.85 | 2 | 51.9 | 0.1 | 53.9 | 1.6 |
| 1 1 9 | 1.4154 | 65.94 | 2 | 89.1 | 0.3 | 51.2 | 1.5 |
| −1 2 9 | 1.4150 | 65.97 | 2 | 88.1 | 0.3 | 50.3 | 1.4 |
| 1 9 −4 | 1.4032 | 66.59 | 2 | 100.3 | 0.3 | 74.3 | 3.1 |
| 1 −10 4 | 1.4021 | 66.65 | 2 | 99.6 | 0.3 | 73.5 | 3.0 |
| 1 8 3 | 1.3703 | 68.41 | 2 | 188.1 | 1.1 | 76.2 | 3.1 |
| −1 9 3 | 1.3692 | 68.47 | 2 | 187.0 | 1.1 | 75.6 | 3.1 |
| 0 7 7 | 1.3612 | 68.93 | 2 | 168.4 | 0.9 | 89.0 | 4.2 |
| 0 6 8 | 1.3569 | 69.18 | 2 | 164.4 | 0.8 | 66.9 | 2.4 |
| 0 9 −9 | 1.3567 | 69.19 | 2 | 151.4 | 0.7 | 63.9 | 2.2 |
| 0 8 6 | 1.3488 | 69.66 | 2 | 104.0 | 0.3 | 108.6 | 6.2 |
| 0 11 0 | 1.3480 | 69.70 | 2 | 277.2 | 2.4 | 194.6 | 19.8 |

## Limits

Texture, absorption, anomalous scattering and diffuse scattering are left out. No thermal factors or expansion could be calculated for S1, since too many of its interpolated phonons in the learned potential are imaginary. The neutron pattern is the nuclei's alone, with no magnetic lines. Fluorescence from Fe would raise the background at this wavelength (copper Kα₁).
